# The search for the structures of AcV9Sn2

AcV9Sn2 is treated as an alloy, with no charges. A search relaxed 10287 starts, in cells of up to 60 atoms, and found 900 distinct states, numbered from the lowest. These energies come from the open learned potential PET-OMat (pet-omat-s v1.0.0), an open potential that learned PBE, not from DFT, and are for static structures at zero pressure. They are in meV per atom above the lowest state. A structure is given by its space group, its conventional cell in Å and degrees, and one atom of each site, with its Wyckoff position and fractional coordinates. Wave vectors and meshes refer to the primitive cell that was calculated, which isn't always the one printed. An atom's neighbours are those within 1.2 times the distance of its nearest, with each distance scaled by the two atoms' covalent radii, and any within the sum of those radii.

## The course of the search

Of the states, 2 lie within 5 meV/atom of the lowest, 3 within 10, 8 within 25, 53 within 50 and 269 within 100. After the first search, 3 more lineages each began from starts of their own, and then all were merged. Before the merger the first search ended at 0.0 meV/atom, and the others at 0.0, 0.0 and +36.0. Of the single starts from known types or random cells, 4 relaxed straight to the lowest state, or were merged with one that did; a search can also get there by changing other states. Within 50 meV/atom of it, starts reached 52 states, 10 of them only once and 4 twice. By the Chao1 estimate about 9 more in that range were missed.

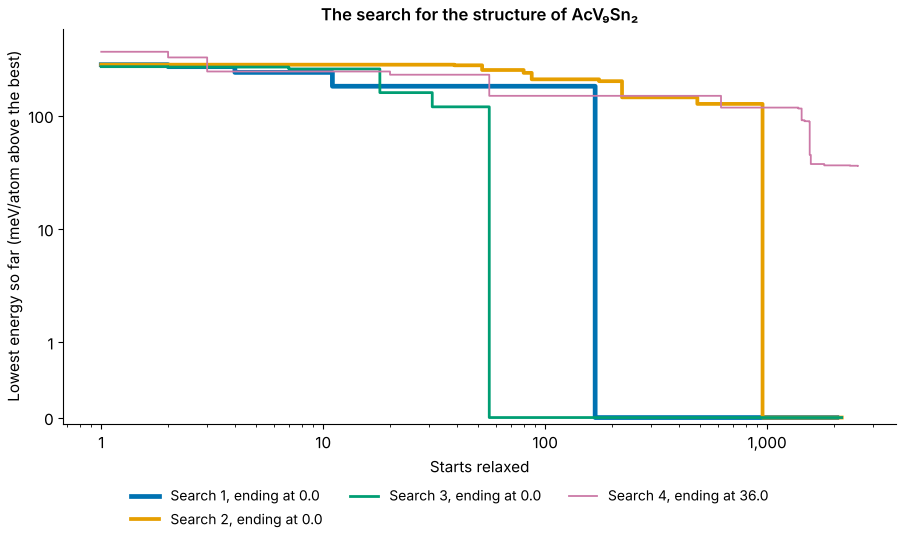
The lowest energy against the number of starts in 4 independent searches, which ended at 0.0, 0.0, 0.0 and 36.0 meV/atom above the lowest state. They were then merged, and 1,320 more starts, not shown, found nothing lower. The energy axis is linear up to 1 meV/atom and logarithmic above.

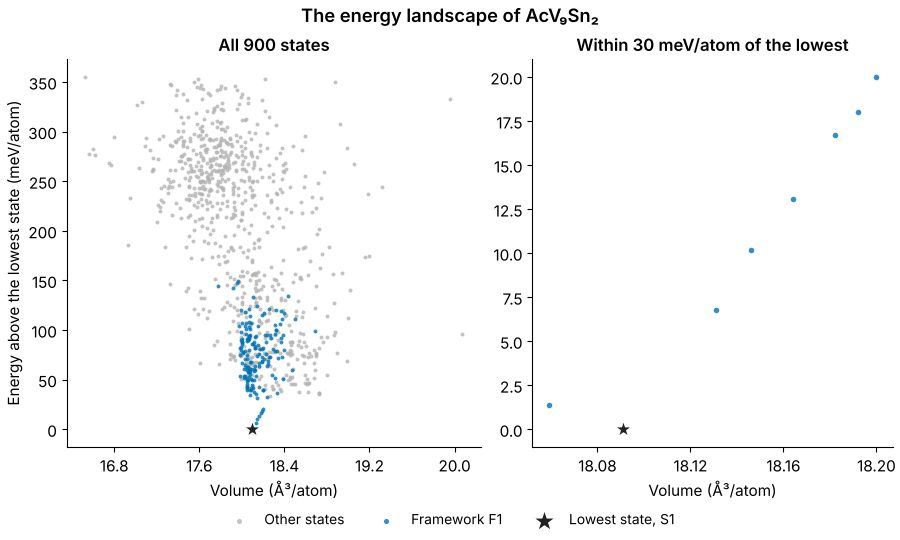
The energy and volume of the 900 states that the search relaxed fully, of which 8 lie within 30 meV/atom of the lowest. The lowest, S1, has space group P3m1 and 18.09 Å³/atom. Only the lower starts were followed to the end, so high states are under-counted. A framework's colour marks any state that loosely matches its geometry, in a cell of any size.

## The low-lying structures

S1, with 12 atoms in the cell that was calculated:
P3m1; a 4.371, b 4.371, c 13.121, α 90.0, β 90.0, γ 120.0
Ac 1b 0.333 0.667 0.500
V 1a 0.000 0.000 0.063
V 1c 0.667 0.333 0.937
V 1b 0.333 0.667 0.000
V 1a 0.000 0.000 0.237
V 1c 0.667 0.333 0.122
V 1b 0.333 0.667 0.805
V 1b 0.333 0.667 0.195
V 1a 0.000 0.000 0.878
V 1c 0.667 0.333 0.763
Sn 1a 0.000 0.000 0.671
Sn 1c 0.667 0.333 0.329
Ac has 14 neighbours at 3.37–4.37 Å (uncounted ones from 4.27); V has 10 to 14 neighbours at 2.28–3.06 Å (uncounted ones from 3.06); Sn has 10 neighbours at 2.72–3.38 Å.
Volume 18.09 Å³/atom. Energy 0.0 meV/atom.

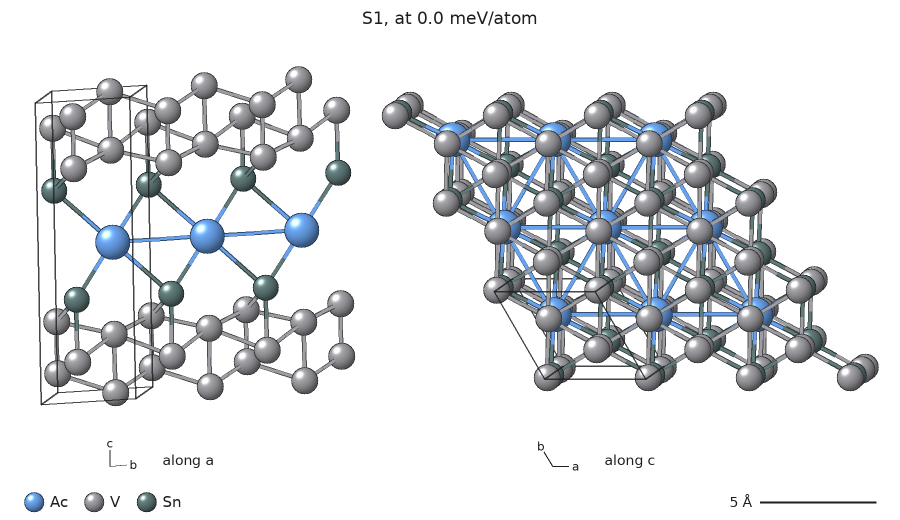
S1, at 0.0 meV/atom, seen along a (left) and along c (right), with its conventional cell outlined.

S2, with 36 atoms in the cell that was calculated:
P3m1; a 4.375, b 4.375, c 39.221, α 90.0, β 90.0, γ 120.0
Ac 1b 0.333 0.667 0.666
Ac 1b 0.333 0.667 0.000
Ac 1b 0.333 0.667 0.333
V 1a 0.000 0.000 0.753
V 1a 0.000 0.000 0.521
V 1a 0.000 0.000 0.812
V 1a 0.000 0.000 0.579
V 1c 0.667 0.333 0.541
V 1c 0.667 0.333 0.792
V 1b 0.333 0.667 0.500
V 1b 0.333 0.667 0.768
V 1b 0.333 0.667 0.565
V 1b 0.333 0.667 0.102
V 1c 0.667 0.333 0.854
V 1a 0.000 0.000 0.146
V 1c 0.667 0.333 0.912
V 1a 0.000 0.000 0.874
V 1c 0.667 0.333 0.126
V 1b 0.333 0.667 0.833
V 1a 0.000 0.000 0.088
V 1b 0.333 0.667 0.898
V 1a 0.000 0.000 0.208
V 1a 0.000 0.000 0.459
V 1c 0.667 0.333 0.421
V 1c 0.667 0.333 0.188
V 1c 0.667 0.333 0.479
V 1c 0.667 0.333 0.247
V 1b 0.333 0.667 0.167
V 1b 0.333 0.667 0.435
V 1b 0.333 0.667 0.232
Sn 1c 0.667 0.333 0.723
Sn 1c 0.667 0.333 0.610
Sn 1c 0.667 0.333 0.057
Sn 1a 0.000 0.000 0.943
Sn 1a 0.000 0.000 0.390
Sn 1a 0.000 0.000 0.277
Ac has 14 neighbours at 3.36–4.37 Å (uncounted ones from 4.24); V has 10 to 14 neighbours at 2.28–3.06 Å (uncounted ones from 3.06); Sn has 10 neighbours at 2.72–3.38 Å.
Volume 18.06 Å³/atom. Energy +1.4 meV/atom.

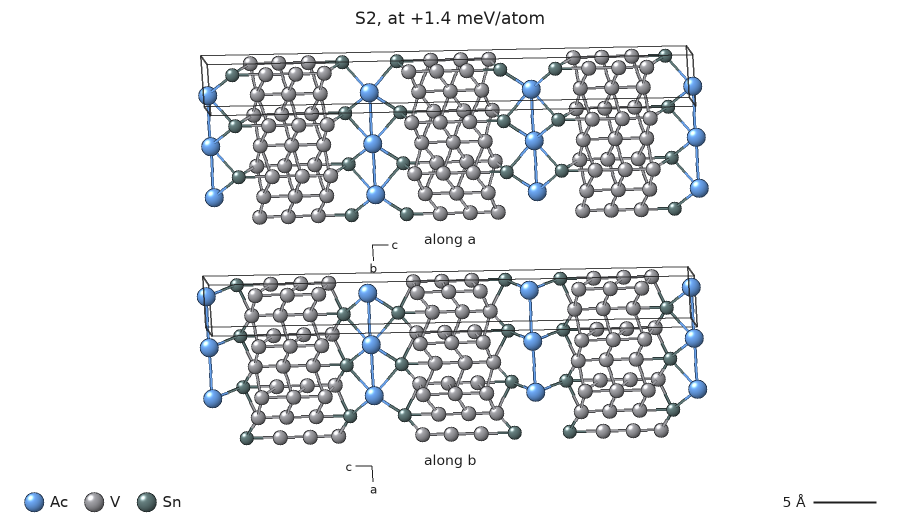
S2, at +1.4 meV/atom, seen along a (above) and along b (below), with its conventional cell outlined.

S3, with 36 atoms in the cell that was calculated:
Cm; a 7.572, b 4.371, c 39.528, α 90.0, β 93.7, γ 90.0
Ac 2a 0.970 0.000 0.835
Ac 2a 0.691 0.500 0.500
Ac 2a 0.580 0.500 0.168
V 2a 0.607 0.000 0.748
V 2a 0.678 0.000 0.961
V 2a 0.588 0.000 0.690
V 2a 0.851 0.500 0.981
V 2a 0.761 0.500 0.709
V 2a 0.832 0.500 0.923
V 2a 0.525 0.500 0.002
V 2a 0.936 0.000 0.734
V 2a 0.504 0.500 0.937
V 2a 0.657 0.500 0.399
V 2a 0.567 0.000 0.628
V 2a 0.809 0.000 0.355
V 2a 0.740 0.500 0.648
V 2a 0.982 0.500 0.375
V 2a 0.722 0.500 0.592
V 2a 0.914 0.000 0.669
V 2a 0.828 0.000 0.413
V 2a 0.892 0.000 0.603
V 2a 0.718 0.000 0.080
V 2a 0.789 0.000 0.294
V 2a 0.699 0.000 0.022
V 2a 0.962 0.500 0.313
V 2a 0.872 0.500 0.042
V 2a 0.943 0.500 0.255
V 2a 0.635 0.500 0.334
V 2a 0.547 0.500 0.066
V 2a 0.614 0.500 0.269
Sn 2a 0.655 0.000 0.892
Sn 2a 0.784 0.500 0.778
Sn 2a 0.544 0.000 0.559
Sn 2a 0.505 0.000 0.444
Sn 2a 0.766 0.000 0.225
Sn 2a 0.895 0.500 0.111
Ac has 14 neighbours at 3.36–4.37 Å (uncounted ones from 4.25); V has 7 to 14 neighbours at 2.23–3.62 Å (uncounted ones from 3.06); Sn has 10 neighbours at 2.72–3.43 Å.
Volume 18.13 Å³/atom. Energy +6.8 meV/atom.

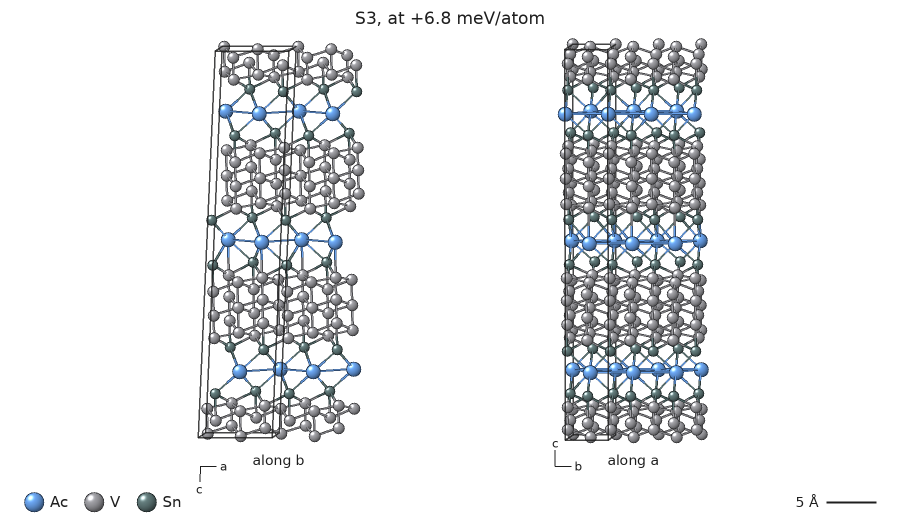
S3, at +6.8 meV/atom, seen along b (left) and along a (right), with its conventional cell outlined.

S4, with 24 atoms in the cell that was calculated:
Cm; a 7.571, b 4.371, c 26.441, α 90.0, β 95.5, γ 90.0
Ac 2a 0.332 0.500 0.748
Ac 2a 0.666 0.000 0.251
V 2a 0.406 0.500 0.970
V 2a 0.927 0.500 0.532
V 2a 0.250 0.500 0.500
V 2a 0.378 0.500 0.886
V 2a 0.229 0.000 0.940
V 2a 0.282 0.500 0.597
V 2a 0.050 0.500 0.903
V 2a 0.103 0.000 0.561
V 2a 0.956 0.500 0.619
V 2a 0.073 0.000 0.469
V 2a 0.760 0.500 0.033
V 2a 0.583 0.000 0.002
V 2a 0.044 0.000 0.382
V 2a 0.896 0.500 0.439
V 2a 0.615 0.000 0.099
V 2a 0.717 0.000 0.403
V 2a 0.937 0.000 0.062
V 2a 0.789 0.500 0.120
Sn 2a 0.138 0.000 0.664
Sn 2a 0.195 0.000 0.837
Sn 2a 0.971 0.000 0.166
Sn 2a 0.861 0.500 0.336
Ac has 14 neighbours at 3.36–4.37 Å (uncounted ones from 4.24); V has 7 to 14 neighbours at 2.23–3.62 Å (uncounted ones from 3.06); Sn has 10 neighbours at 2.72–3.44 Å.
Volume 18.15 Å³/atom. Energy +10.2 meV/atom.

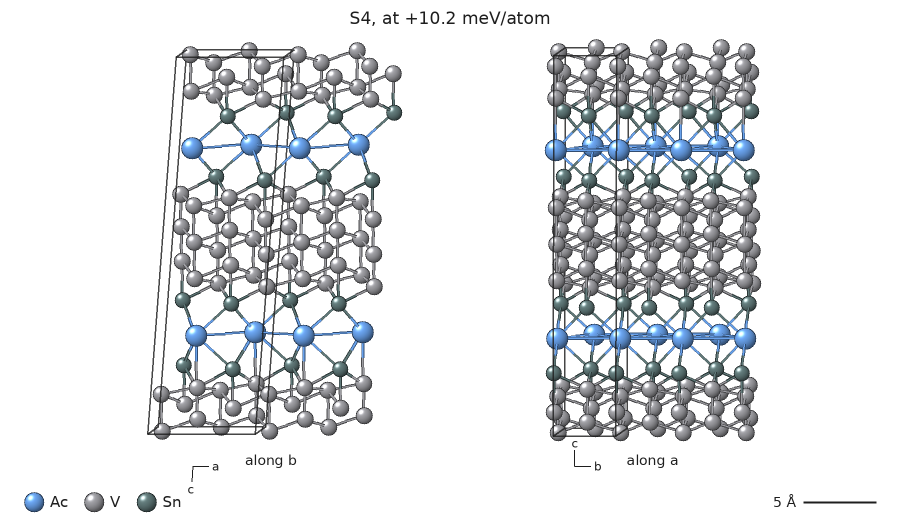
S4, at +10.2 meV/atom, seen along b (left) and along a (right), with its conventional cell outlined.

S5, with 36 atoms in the cell that was calculated:
Cm; a 7.570, b 4.372, c 39.595, α 90.0, β 93.7, γ 90.0
Ac 2a 0.314 0.500 0.167
Ac 2a 0.758 0.500 0.501
Ac 2a 0.868 0.500 0.832
V 2a 0.010 0.500 0.253
V 2a 0.604 0.500 0.039
V 2a 0.029 0.500 0.311
V 2a 0.264 0.500 0.019
V 2a 0.690 0.500 0.292
V 2a 0.283 0.500 0.075
V 2a 0.924 0.500 0.998
V 2a 0.348 0.500 0.267
V 2a 0.946 0.500 0.063
V 2a 0.791 0.500 0.601
V 2a 0.050 0.500 0.373
V 2a 0.472 0.500 0.645
V 2a 0.710 0.500 0.353
V 2a 0.133 0.500 0.626
V 2a 0.728 0.500 0.409
V 2a 0.369 0.500 0.332
V 2a 0.453 0.500 0.587
V 2a 0.391 0.500 0.397
V 2a 0.564 0.500 0.919
V 2a 0.493 0.500 0.706
V 2a 0.584 0.500 0.977
V 2a 0.153 0.500 0.687
V 2a 0.244 0.500 0.957
V 2a 0.172 0.500 0.745
V 2a 0.813 0.500 0.666
V 2a 0.902 0.500 0.933
V 2a 0.834 0.500 0.731
Sn 2a 0.627 0.500 0.108
Sn 2a 0.667 0.500 0.223
Sn 2a 0.072 0.500 0.442
Sn 2a 0.110 0.500 0.557
Sn 2a 0.516 0.500 0.775
Sn 2a 0.221 0.500 0.889
Ac has 14 neighbours at 3.36–4.37 Å (uncounted ones from 4.24); V has 7 to 14 neighbours at 2.23–3.62 Å (uncounted ones from 3.06); Sn has 10 neighbours at 2.72–3.44 Å.
Volume 18.16 Å³/atom. Energy +13.1 meV/atom.

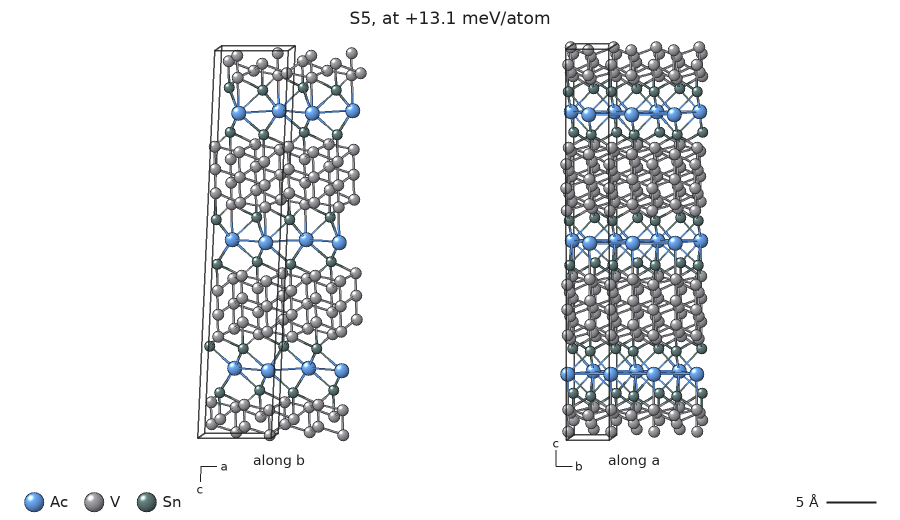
S5, at +13.1 meV/atom, seen along b (left) and along a (right), with its conventional cell outlined.

S6, with 24 atoms in the cell that was calculated:
R3m; a 4.373, b 4.373, c 79.029, α 90.0, β 90.0, γ 120.0
Ac 3a 0.333 0.667 0.326
Ac 3a 0.000 0.000 0.159
V 3a 0.333 0.667 0.065
V 3a 0.667 0.333 0.254
V 3a 0.333 0.667 0.243
V 3a 0.333 0.667 0.036
V 3a 0.000 0.000 0.055
V 3a 0.333 0.667 0.275
V 3a 0.667 0.333 0.043
V 3a 0.000 0.000 0.263
V 3a 0.667 0.333 0.282
V 3a 0.000 0.000 0.233
V 3a 0.000 0.000 0.086
V 3a 0.667 0.333 0.076
V 3a 0.000 0.000 0.204
V 3a 0.667 0.333 0.223
V 3a 0.667 0.333 0.108
V 3a 0.333 0.667 0.210
V 3a 0.333 0.667 0.096
V 3a 0.000 0.000 0.114
Sn 3a 0.000 0.000 0.298
Sn 3a 0.000 0.000 0.021
Sn 3a 0.333 0.667 0.131
Sn 3a 0.667 0.333 0.188
Ac has 14 neighbours at 3.37–4.37 Å (uncounted ones from 4.27); V has 7 to 14 neighbours at 2.24–3.56 Å (uncounted ones from 3.06); Sn has 10 neighbours at 2.72–3.41 Å.
Volume 18.18 Å³/atom. Energy +16.7 meV/atom.

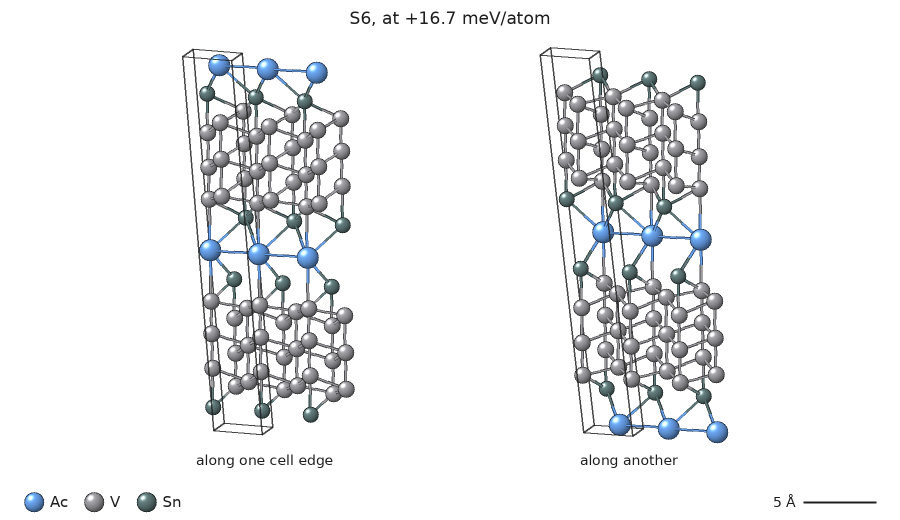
S6, at +16.7 meV/atom, seen along one cell edge (left) and along another (right), with its smallest cell outlined.

S7, with 36 atoms in the cell that was calculated:
Cm; a 7.569, b 4.373, c 39.651, α 90.0, β 93.6, γ 90.0
Ac 2a 0.827 0.000 0.482
Ac 2a 0.273 0.000 0.818
Ac 2a 0.383 0.000 0.148
V 2a 0.528 0.000 0.584
V 2a 0.118 0.000 0.355
V 2a 0.876 0.000 0.629
V 2a 0.778 0.000 0.335
V 2a 0.203 0.000 0.609
V 2a 0.797 0.000 0.391
V 2a 0.438 0.000 0.314
V 2a 0.857 0.000 0.572
V 2a 0.460 0.000 0.380
V 2a 0.307 0.000 0.918
V 2a 0.572 0.000 0.715
V 2a 0.987 0.000 0.962
V 2a 0.550 0.000 0.649
V 2a 0.648 0.000 0.942
V 2a 0.224 0.000 0.670
V 2a 0.897 0.000 0.690
V 2a 0.969 0.000 0.904
V 2a 0.242 0.000 0.727
V 2a 0.079 0.000 0.236
V 2a 0.008 0.000 0.023
V 2a 0.098 0.000 0.293
V 2a 0.668 0.000 0.003
V 2a 0.758 0.000 0.274
V 2a 0.687 0.000 0.061
V 2a 0.328 0.000 0.983
V 2a 0.417 0.000 0.250
V 2a 0.349 0.000 0.047
Sn 2a 0.141 0.000 0.424
Sn 2a 0.180 0.000 0.540
Sn 2a 0.920 0.000 0.759
Sn 2a 0.625 0.000 0.874
Sn 2a 0.031 0.000 0.092
Sn 2a 0.735 0.000 0.205
Ac has 14 neighbours at 3.36–4.37 Å (uncounted ones from 4.25); V has 7 to 14 neighbours at 2.23–3.60 Å (uncounted ones from 3.06); Sn has 10 neighbours at 2.72–3.43 Å.
Volume 18.19 Å³/atom. Energy +18.0 meV/atom.

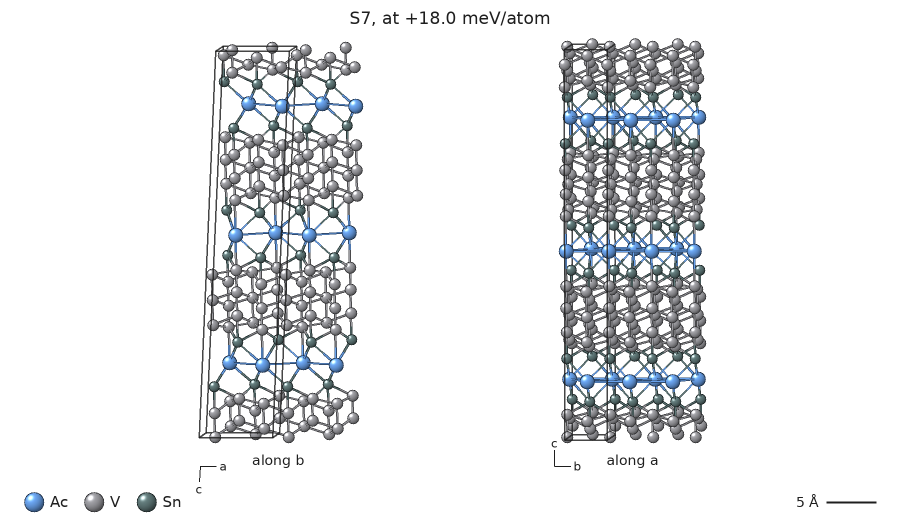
S7, at +18.0 meV/atom, seen along b (left) and along a (right), with its conventional cell outlined.

S8, with 12 atoms in the cell that was calculated:
R3m; a 4.370, b 4.370, c 39.614, α 90.0, β 90.0, γ 120.0
Ac 3a 0.333 0.667 0.494
V 3a 0.333 0.667 0.347
V 3a 0.667 0.333 0.639
V 3a 0.333 0.667 0.659
V 3a 0.333 0.667 0.403
V 3a 0.000 0.000 0.367
V 3a 0.333 0.667 0.595
V 3a 0.667 0.333 0.392
V 3a 0.000 0.000 0.619
V 3a 0.667 0.333 0.581
Sn 3a 0.000 0.000 0.551
Sn 3a 0.000 0.000 0.436
Ac has 14 neighbours at 3.36–4.37 Å (uncounted ones from 4.25); V has 7 to 14 neighbours at 2.23–3.62 Å (uncounted ones from 3.07); Sn has 10 neighbours at 2.72–3.43 Å.
Volume 18.20 Å³/atom. Energy +20.0 meV/atom.

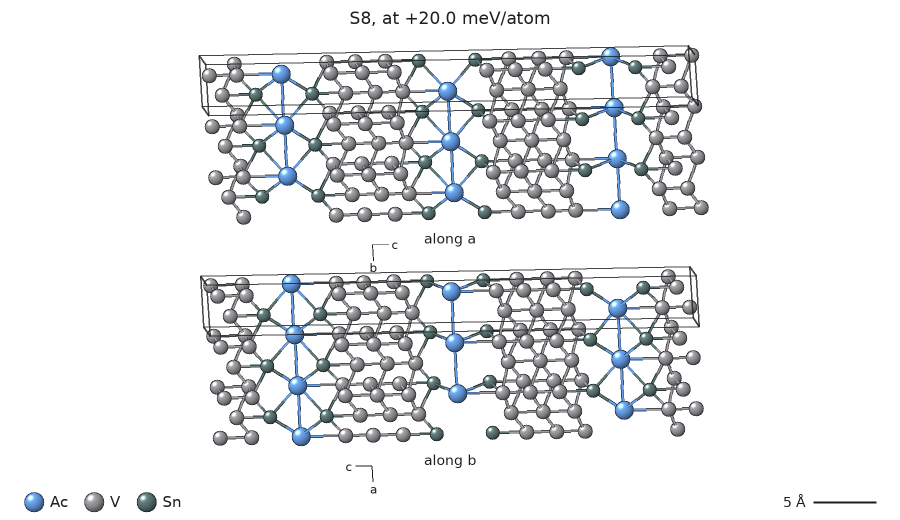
S8, at +20.0 meV/atom, seen along a (above) and along b (below), with its conventional cell outlined.

S9, with 48 atoms in the cell that was calculated:
P1; a 4.384, b 4.384, c 52.314, α 89.7, β 87.8, γ 60.1
Ac 0.449 0.855 0.374
Ac 0.592 0.800 0.125
Ac 0.069 0.079 0.873
Ac 0.306 0.910 0.624
V 0.377 0.883 0.499
V 0.178 0.498 0.266
V 0.521 0.828 0.250
V 0.405 0.872 0.450
V 0.728 0.209 0.469
V 0.494 0.838 0.299
V 0.078 0.537 0.440
V 0.837 0.167 0.280
V 0.154 0.508 0.309
V 0.863 0.157 0.234
V 0.322 0.444 0.015
V 0.664 0.774 0.000
V 0.887 0.148 0.191
V 0.204 0.487 0.220
V 0.637 0.784 0.048
V 0.548 0.817 0.201
V 0.980 0.113 0.030
V 0.297 0.453 0.059
V 0.006 0.104 0.984
V 0.794 0.722 0.770
V 0.187 0.992 0.749
V 0.030 0.094 0.942
V 0.348 0.434 0.969
V 0.114 0.060 0.798
V 0.692 0.763 0.950
V 0.458 0.386 0.777
V 0.771 0.733 0.812
V 0.584 0.263 0.721
V 0.701 0.219 0.515
V 0.053 0.546 0.483
V 0.915 0.600 0.729
V 0.262 0.930 0.700
V 0.677 0.228 0.558
V 0.939 0.591 0.687
V 0.026 0.556 0.530
V 0.349 0.893 0.548
Sn 0.807 0.179 0.332
Sn 0.758 0.198 0.417
Sn 0.950 0.124 0.082
Sn 0.233 0.476 0.168
Sn 0.426 0.404 0.830
Sn 0.378 0.423 0.917
Sn 0.997 0.567 0.582
Sn 0.616 0.253 0.667
Ac has 14 or 17 neighbours at 3.36–4.39 Å (uncounted ones from 4.23); V has 7 to 14 neighbours at 2.19–3.61 Å (uncounted ones from 3.04); Sn has 10 neighbours at 2.70–3.44 Å.
Volume 18.14 Å³/atom. Energy +31.1 meV/atom.

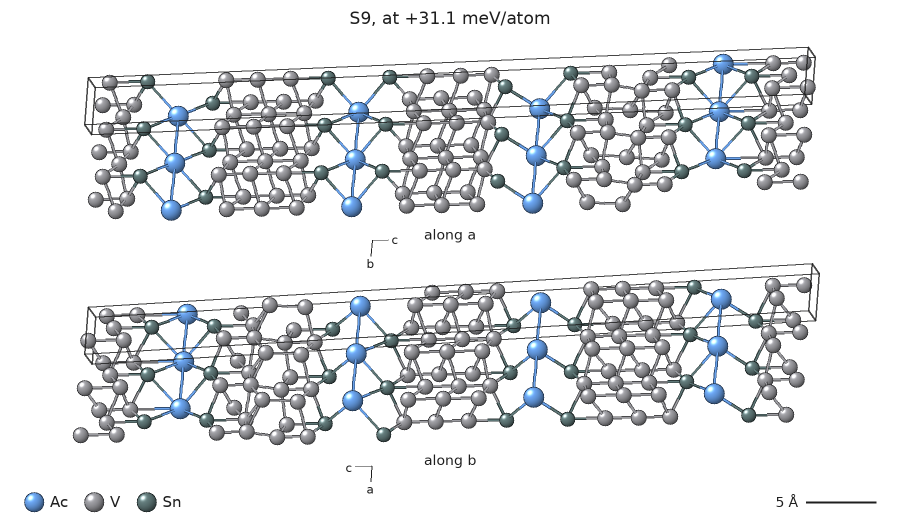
S9, at +31.1 meV/atom, seen along a (above) and along b (below), with its conventional cell outlined.

S10, with 36 atoms in the cell that was calculated:
Cm; a 7.492, b 12.997, c 13.718, α 90.0, β 100.6, γ 90.0
Ac 4b 0.107 0.339 0.495
Ac 2a 0.132 0.000 0.520
V 4b 0.847 0.167 0.194
V 2a 0.893 0.000 0.873
V 4b 0.467 0.167 0.051
V 2a 0.594 0.000 0.940
V 2a 0.662 0.000 0.130
V 4b 0.573 0.368 0.767
V 2a 0.965 0.000 0.050
V 2a 0.038 0.000 0.220
V 4b 0.217 0.333 0.805
V 2a 0.378 0.000 0.272
V 4b 0.914 0.326 0.872
V 4b 0.597 0.334 0.940
V 4b 0.659 0.332 0.129
V 4b 0.281 0.333 0.995
V 4b 0.517 0.159 0.222
V 2a 0.314 0.000 0.090
V 2a 0.251 0.000 0.904
V 2a 0.469 0.000 0.766
Sn 2a 0.787 0.000 0.673
Sn 2a 0.757 0.000 0.331
Sn 4b 0.865 0.304 0.672
Sn 4b 0.711 0.326 0.330
Ac has 14 or 17 neighbours at 3.31–4.42 Å (uncounted ones from 4.19); V has 7 to 13 neighbours at 2.29–3.07 Å (uncounted ones from 2.94); Sn has 9 or 10 neighbours at 2.71–3.62 Å.
Volume 18.24 Å³/atom. Energy +32.3 meV/atom.

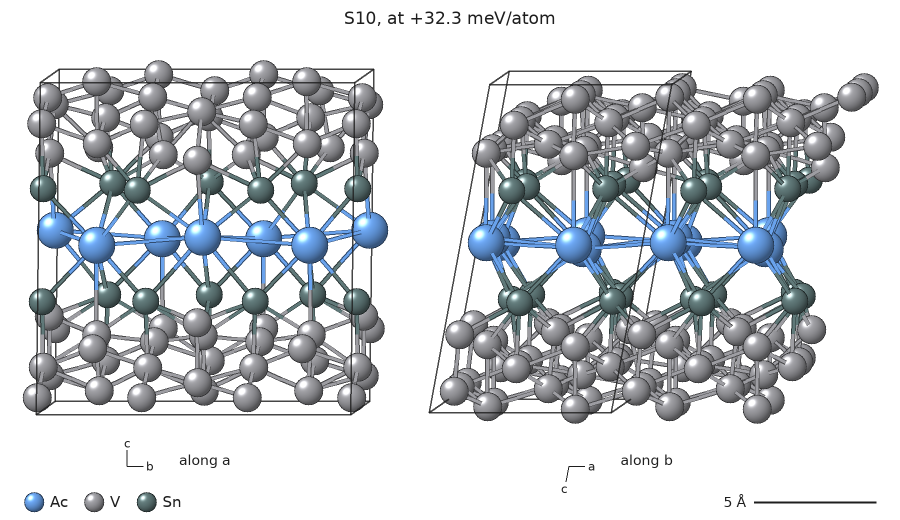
S10, at +32.3 meV/atom, seen along a (left) and along b (right), with its conventional cell outlined.

S11, with 12 atoms in the cell that was calculated:
R3m; a 4.376, b 4.376, c 39.653, α 90.0, β 90.0, γ 120.0
Ac 3a 0.000 0.000 0.001
V 3a 0.000 0.000 0.147
V 3a 0.333 0.667 0.167
V 3a 0.667 0.333 0.188
V 3a 0.333 0.667 0.102
V 3a 0.667 0.333 0.127
V 3a 0.667 0.333 0.244
V 3a 0.000 0.000 0.090
V 3a 0.000 0.000 0.208
V 3a 0.333 0.667 0.232
Sn 3a 0.000 0.000 0.276
Sn 3a 0.667 0.333 0.058
Ac has 14 neighbours at 3.40–4.38 Å; V has 10 to 14 neighbours at 2.24–3.56 Å (uncounted ones from 3.07); Sn has 10 neighbours at 2.71–3.41 Å.
Volume 18.27 Å³/atom. Energy +34.0 meV/atom.

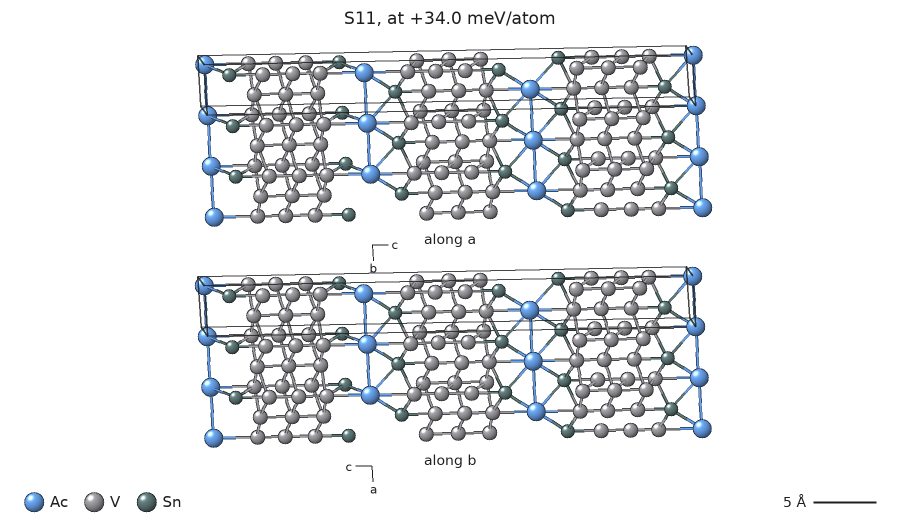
S11, at +34.0 meV/atom, seen along a (above) and along b (below), with its conventional cell outlined.

S12, with 48 atoms in the cell that was calculated:
Pm; a 7.576, b 8.745, c 13.097, α 90.0, β 90.0, γ 90.0
Ac 1a 0.013 0.000 0.510
Ac 2c 0.495 0.739 0.488
Ac 1b 0.003 0.500 0.492
V 2c 0.837 0.752 0.762
V 2c 0.835 0.751 0.121
V 2c 0.837 0.748 0.937
V 2c 0.168 0.747 0.065
V 2c 0.170 0.748 0.877
V 2c 0.498 0.758 0.187
V 1a 0.004 0.000 0.000
V 1a 0.002 0.000 0.804
V 1a 0.008 0.000 0.191
V 1b 0.341 0.500 0.761
V 1b 0.342 0.500 0.126
V 1b 0.000 0.500 0.000
V 1b 0.338 0.500 0.938
V 1b 0.670 0.500 0.872
V 2c 0.504 0.253 0.998
V 2c 0.503 0.749 0.803
V 1b 0.675 0.500 0.061
V 1b 0.004 0.500 0.195
V 2c 0.178 0.266 0.247
V 1b 0.005 0.500 0.802
V 1b 0.295 0.500 0.309
V 1a 0.333 0.000 0.763
V 1a 0.333 0.000 0.117
V 1a 0.335 0.000 0.935
V 1a 0.670 0.000 0.061
V 1a 0.671 0.000 0.875
V 1a 0.666 0.000 0.235
Sn 2c 0.852 0.776 0.332
Sn 2c 0.173 0.745 0.670
Sn 1b 0.649 0.500 0.277
Sn 1b 0.674 0.500 0.665
Sn 1a 0.332 0.000 0.326
Sn 1a 0.660 0.000 0.665
Ac has 13 or 16 neighbours at 3.26–4.56 Å (uncounted ones from 3.90); V has 8 to 14 neighbours at 2.26–3.49 Å (uncounted ones from 2.94); Sn has 9 to 11 neighbours at 2.71–3.90 Å (uncounted ones from 3.29).
Volume 18.08 Å³/atom. Energy +34.8 meV/atom.

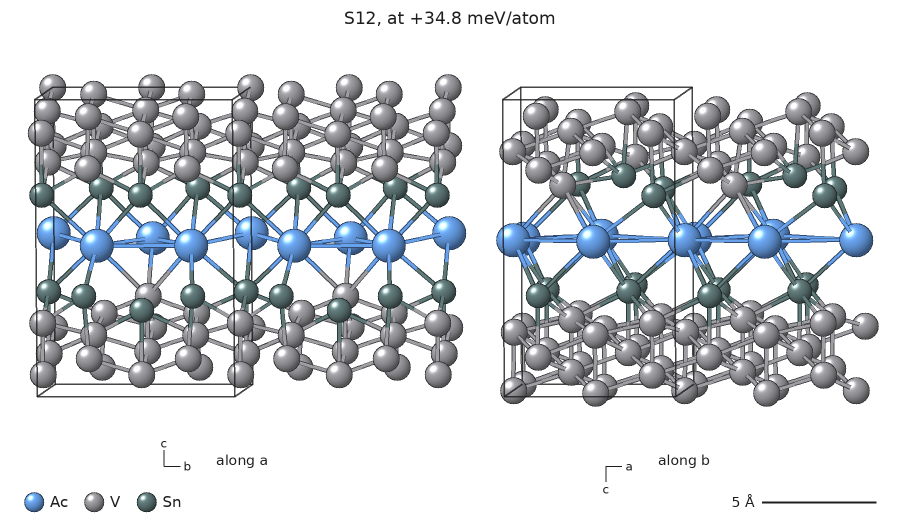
S12, at +34.8 meV/atom, seen along a (left) and along b (right), with its conventional cell outlined.

S13, with 36 atoms in the cell that was calculated:
P3m1; a 4.391, b 4.391, c 39.096, α 90.0, β 90.0, γ 120.0
Ac 1a 0.000 0.000 0.166
Ac 1a 0.000 0.000 0.497
Ac 1a 0.000 0.000 0.832
V 1c 0.667 0.333 0.253
V 1c 0.667 0.333 0.040
V 1c 0.667 0.333 0.311
V 1b 0.333 0.667 0.020
V 1b 0.333 0.667 0.294
V 1b 0.333 0.667 0.078
V 1a 0.000 0.000 0.999
V 1a 0.000 0.000 0.269
V 1a 0.000 0.000 0.064
V 1a 0.000 0.000 0.600
V 1b 0.333 0.667 0.362
V 1c 0.667 0.333 0.644
V 1c 0.667 0.333 0.368
V 1b 0.333 0.667 0.625
V 1c 0.667 0.333 0.422
V 1a 0.000 0.000 0.334
V 1c 0.667 0.333 0.586
V 1a 0.000 0.000 0.398
V 1c 0.667 0.333 0.920
V 1c 0.667 0.333 0.706
V 1c 0.667 0.333 0.978
V 1b 0.333 0.667 0.686
V 1b 0.333 0.667 0.959
V 1b 0.333 0.667 0.744
V 1a 0.000 0.000 0.665
V 1a 0.000 0.000 0.934
V 1a 0.000 0.000 0.730
Sn 1c 0.667 0.333 0.109
Sn 1b 0.333 0.667 0.224
Sn 1b 0.333 0.667 0.440
Sn 1b 0.333 0.667 0.555
Sn 1c 0.667 0.333 0.775
Sn 1b 0.333 0.667 0.889
Ac has 14 or 17 neighbours at 3.37–4.39 Å (uncounted ones from 4.22); V has 7 to 14 neighbours at 2.10–3.03 Å (uncounted ones from 3.01); Sn has 10 neighbours at 2.63–3.39 Å.
Volume 18.14 Å³/atom. Energy +35.5 meV/atom.

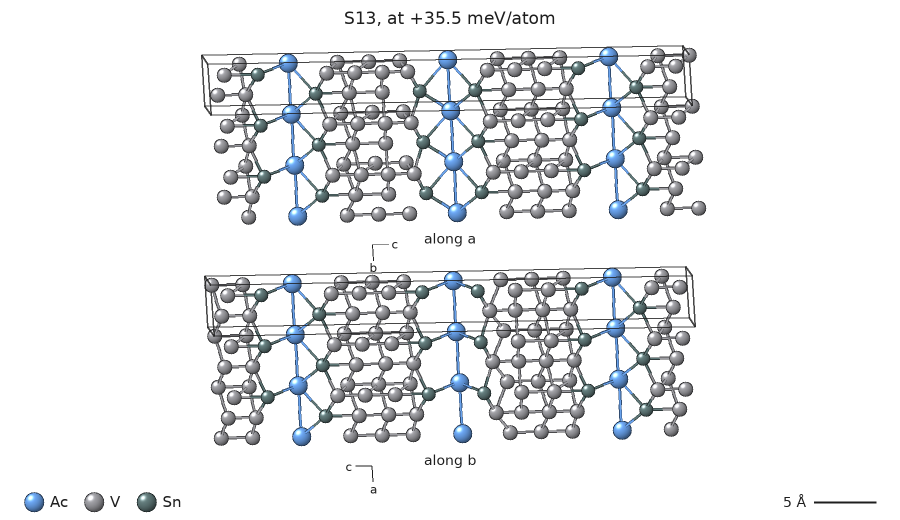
S13, at +35.5 meV/atom, seen along a (above) and along b (below), with its conventional cell outlined.

S14, with 48 atoms in the cell that was calculated:
P1; a 7.323, b 7.326, c 17.661, α 86.2, β 85.9, γ 72.2
Ac 0.247 0.491 0.075
Ac 0.764 0.521 0.922
Ac 0.739 0.982 0.076
Ac 0.240 0.997 0.921
V 0.936 0.185 0.503
V 0.182 0.432 0.500
V 0.109 0.853 0.257
V 0.886 0.138 0.740
V 0.827 0.572 0.258
V 0.167 0.421 0.740
V 0.058 0.807 0.494
V 0.812 0.561 0.496
V 0.663 0.414 0.615
V 0.071 0.318 0.382
V 0.924 0.675 0.615
V 0.331 0.578 0.382
V 0.701 0.449 0.378
V 0.952 0.698 0.377
V 0.043 0.294 0.620
V 0.293 0.544 0.619
V 0.025 0.778 0.749
V 0.969 0.214 0.248
V 0.436 0.685 0.503
V 0.683 0.931 0.501
V 0.608 0.354 0.257
V 0.384 0.639 0.739
V 0.327 0.072 0.257
V 0.668 0.920 0.740
V 0.558 0.307 0.494
V 0.312 0.061 0.496
V 0.163 0.914 0.615
V 0.570 0.817 0.382
V 0.424 0.175 0.615
V 0.831 0.078 0.382
V 0.202 0.949 0.378
V 0.451 0.198 0.377
V 0.543 0.794 0.620
V 0.793 0.044 0.619
V 0.525 0.278 0.748
V 0.469 0.714 0.248
Sn 0.266 0.505 0.881
Sn 0.740 0.478 0.116
Sn 0.775 0.528 0.742
Sn 0.218 0.463 0.255
Sn 0.749 0.022 0.881
Sn 0.234 0.983 0.116
Sn 0.277 0.030 0.741
Sn 0.718 0.963 0.256
Ac has 8 to 11 neighbours at 3.16–4.54 Å (uncounted ones from 3.80, among them V); V has 6 to 14 neighbours at 2.48–3.08 Å (uncounted ones from 2.95); Sn has 9 or 11 neighbours at 2.71–3.81 Å.
Volume 18.72 Å³/atom. Energy +36.0 meV/atom.

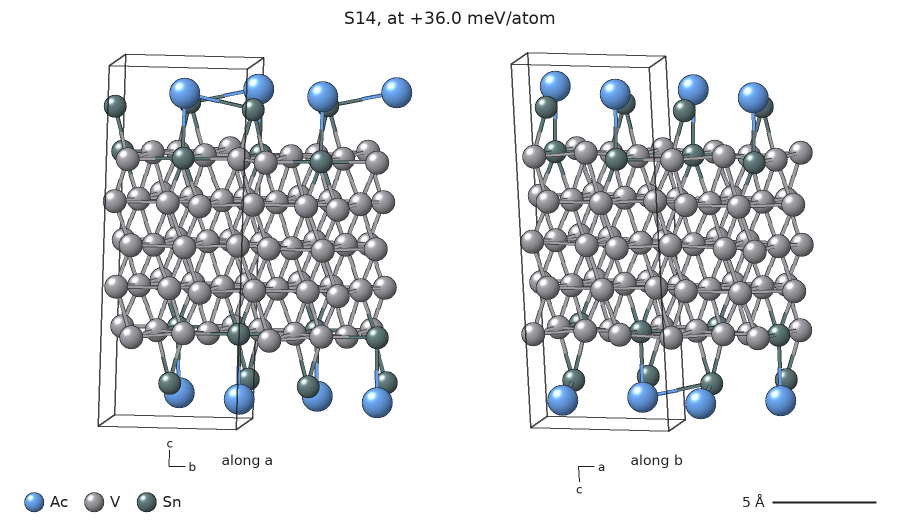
S14, at +36.0 meV/atom, seen along a (left) and along b (right), with its conventional cell outlined.

S15, with 24 atoms in the cell that was calculated:
P21; a 5.919, b 4.314, c 17.673, α 90.0, β 95.2, γ 90.0
Ac 2a 0.257 0.252 0.077
V 2a 0.872 0.250 0.504
V 2a 0.380 0.250 0.502
V 2a 0.026 0.750 0.259
V 2a 0.590 0.750 0.259
V 2a 0.919 0.749 0.616
V 2a 0.603 0.250 0.384
V 2a 0.841 0.750 0.380
V 2a 0.341 0.750 0.378
V 2a 0.194 0.749 0.750
Sn 2a 0.230 0.249 0.883
Sn 2a 0.692 0.750 0.743
Ac has 10 neighbours at 3.17–4.45 Å (uncounted ones from 4.20, among them V); V has 6 to 14 neighbours at 2.48–3.07 Å (uncounted ones from 2.96); Sn has 9 or 11 neighbours at 2.71–3.75 Å.
Volume 18.73 Å³/atom. Energy +36.3 meV/atom.

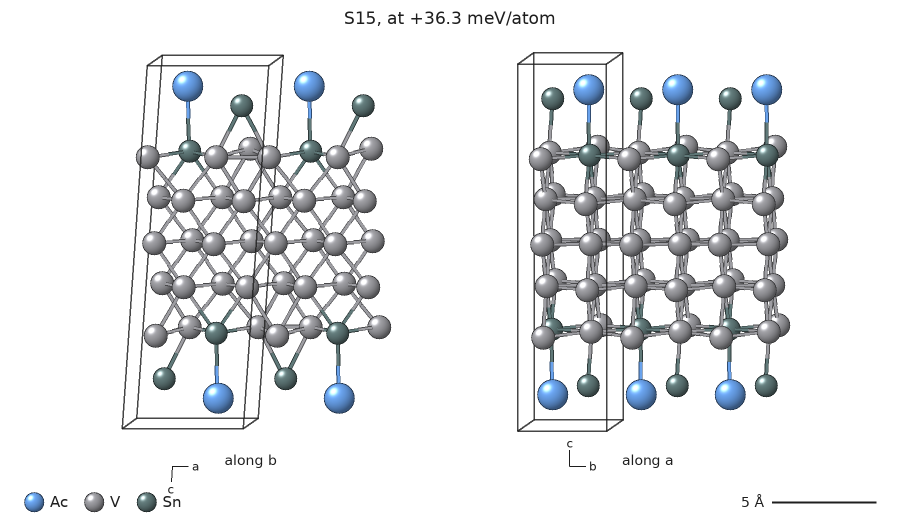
S15, at +36.3 meV/atom, seen along b (left) and along a (right), with its conventional cell outlined.

S16, with 48 atoms in the cell that was calculated:
P1; a 4.360, b 4.360, c 53.445, α 90.0, β 90.0, γ 60.0
Ac 0.311 0.310 0.370
Ac 0.312 0.312 0.124
Ac 0.978 0.979 0.876
Ac 0.977 0.979 0.631
V 0.311 0.309 0.480
V 0.644 0.644 0.263
V 0.310 0.311 0.247
V 0.312 0.309 0.438
V 0.978 0.976 0.464
V 0.310 0.311 0.295
V 0.645 0.642 0.446
V 0.977 0.977 0.277
V 0.644 0.644 0.306
V 0.977 0.978 0.232
V 0.646 0.645 0.016
V 0.312 0.311 0.001
V 0.978 0.978 0.189
V 0.644 0.645 0.217
V 0.312 0.311 0.049
V 0.311 0.311 0.199
V 0.979 0.978 0.031
V 0.646 0.645 0.059
V 0.979 0.978 0.986
V 0.311 0.313 0.769
V 0.977 0.979 0.753
V 0.979 0.978 0.944
V 0.645 0.645 0.971
V 0.977 0.980 0.801
V 0.312 0.311 0.952
V 0.644 0.646 0.783
V 0.311 0.313 0.812
V 0.644 0.646 0.738
V 0.978 0.976 0.512
V 0.645 0.642 0.493
V 0.310 0.313 0.723
V 0.977 0.979 0.706
V 0.645 0.642 0.538
V 0.644 0.646 0.695
V 0.311 0.309 0.526
V 0.979 0.976 0.555
Sn 0.977 0.977 0.328
Sn 0.978 0.976 0.413
Sn 0.979 0.978 0.082
Sn 0.645 0.645 0.166
Sn 0.644 0.646 0.834
Sn 0.646 0.645 0.920
Sn 0.644 0.645 0.586
Sn 0.311 0.313 0.672
Ac has 14 neighbours at 3.36–4.36 Å (uncounted ones from 4.24); V has 7 to 14 neighbours at 2.23–3.64 Å (uncounted ones from 3.02); Sn has 7 or 10 neighbours at 2.61–3.46 Å.
Volume 18.33 Å³/atom. Energy +36.3 meV/atom.

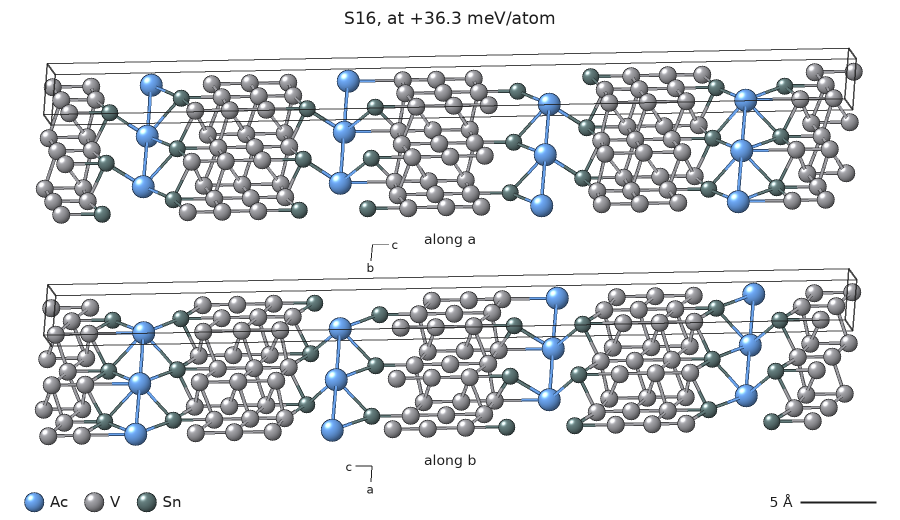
S16, at +36.3 meV/atom, seen along a (above) and along b (below), with its conventional cell outlined.

S17, with 24 atoms in the cell that was calculated:
P1; a 4.320, b 5.914, c 17.648, α 85.2, β 90.0, γ 90.0
Ac 0.501 0.749 0.078
Ac 0.001 0.286 0.927
V 0.500 0.143 0.507
V 0.500 0.636 0.505
V 0.000 0.984 0.262
V 0.500 0.049 0.743
V 0.000 0.421 0.262
V 0.500 0.612 0.743
V 0.000 0.888 0.498
V 0.000 0.395 0.500
V 0.999 0.101 0.619
V 0.500 0.411 0.386
V 0.000 0.621 0.619
V 0.500 0.931 0.386
V 0.000 0.172 0.382
V 0.000 0.672 0.381
V 0.500 0.360 0.624
V 0.500 0.860 0.623
V 0.000 0.828 0.752
V 0.500 0.205 0.253
Sn 0.501 0.796 0.884
Sn 0.000 0.238 0.120
Sn 0.000 0.329 0.746
Sn 0.500 0.703 0.259
Ac has 12 neighbours at 3.18–4.52 Å (uncounted ones from 4.23, among them V); V has 6 to 14 neighbours at 2.48–3.07 Å (uncounted ones from 2.96); Sn has 9 or 11 neighbours at 2.72–3.74 Å.
Volume 18.72 Å³/atom. Energy +36.4 meV/atom.

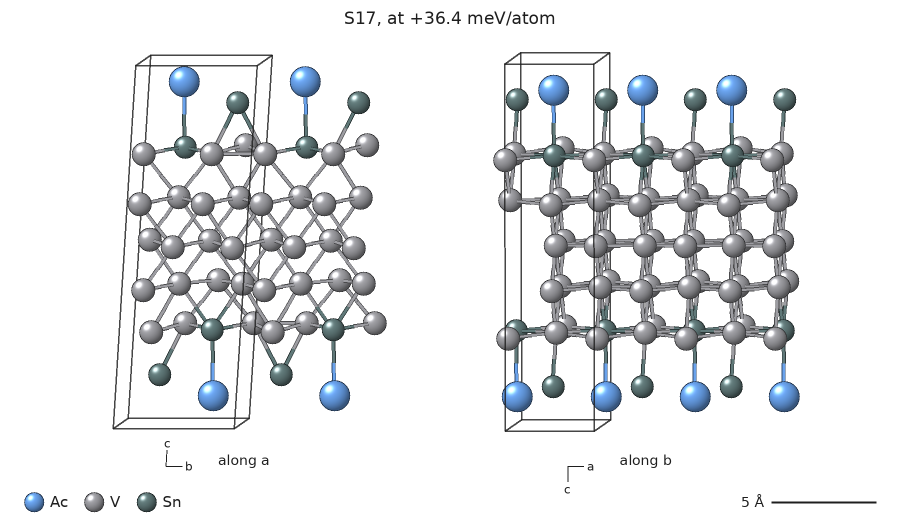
S17, at +36.4 meV/atom, seen along a (left) and along b (right), with its conventional cell outlined.

S18, with 24 atoms in the cell that was calculated:
P1; a 4.302, b 5.932, c 17.560, α 90.0, β 86.1, γ 90.0
Ac 0.347 0.944 0.424
Ac 0.660 0.445 0.576
V 0.999 0.195 0.000
V 0.999 0.695 0.000
V 0.933 0.226 0.243
V 0.066 0.163 0.757
V 0.933 0.662 0.243
V 0.066 0.729 0.757
V 0.499 0.945 0.002
V 0.500 0.445 0.998
V 0.533 0.185 0.883
V 0.467 0.684 0.117
V 0.533 0.706 0.884
V 0.466 0.205 0.117
V 0.965 0.444 0.121
V 0.966 0.944 0.122
V 0.034 0.445 0.878
V 0.034 0.945 0.879
V 0.572 0.946 0.749
V 0.428 0.444 0.251
Sn 0.115 0.945 0.615
Sn 0.887 0.444 0.385
Sn 0.566 0.446 0.756
Sn 0.433 0.944 0.244
Ac has 8 neighbours at 3.16–4.30 Å (uncounted ones from 3.80, among them V); V has 6 to 14 neighbours at 2.49–3.05 Å (uncounted ones from 2.97); Sn has 9 or 11 neighbours at 2.71–3.81 Å.
Volume 18.63 Å³/atom. Energy +37.3 meV/atom.

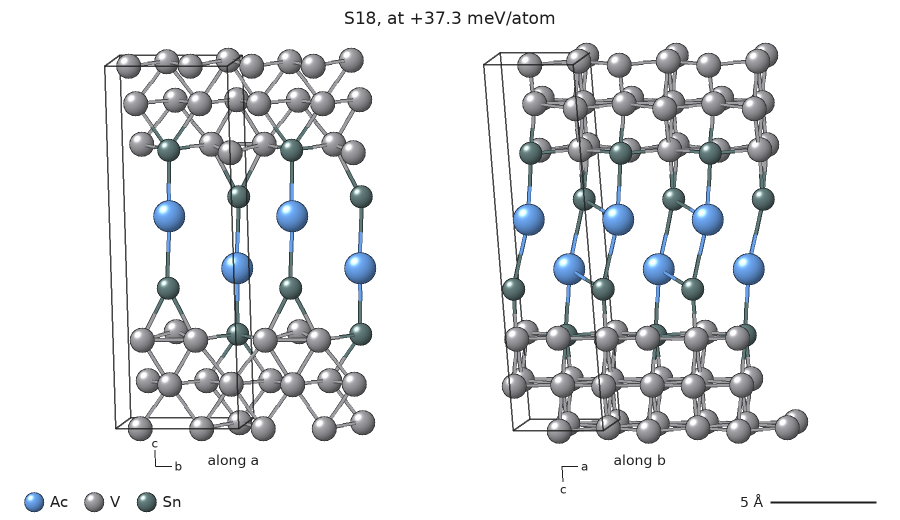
S18, at +37.3 meV/atom, seen along a (left) and along b (right), with its conventional cell outlined.

S19, with 48 atoms in the cell that was calculated:
P1; a 4.355, b 13.852, c 15.219, α 106.3, β 90.0, γ 99.0
Ac 0.252 0.503 0.119
Ac 0.734 0.468 0.372
Ac 0.241 0.482 0.622
Ac 0.744 0.487 0.873
V 0.838 0.676 0.067
V 0.554 0.109 0.111
V 0.958 0.917 0.310
V 0.022 0.045 0.176
V 0.426 0.851 0.376
V 0.112 0.224 0.223
V 0.992 0.984 0.996
V 0.396 0.794 0.182
V 0.090 0.180 0.047
V 0.375 0.749 0.526
V 0.052 0.103 0.356
V 0.460 0.920 0.560
V 0.518 0.036 0.422
V 0.931 0.862 0.634
V 0.606 0.212 0.471
V 0.490 0.980 0.243
V 0.894 0.788 0.449
V 0.589 0.177 0.293
V 0.873 0.747 0.769
V 0.551 0.103 0.607
V 0.960 0.921 0.814
V 0.022 0.045 0.677
V 0.431 0.863 0.879
V 0.109 0.218 0.721
V 0.989 0.977 0.491
V 0.395 0.790 0.700
V 0.087 0.174 0.543
V 0.363 0.725 0.015
V 0.053 0.105 0.860
V 0.458 0.916 0.059
V 0.523 0.046 0.929
V 0.928 0.856 0.123
V 0.609 0.218 0.971
V 0.492 0.984 0.746
V 0.893 0.785 0.946
V 0.588 0.176 0.794
Sn 0.659 0.318 0.158
Sn 0.319 0.638 0.353
Sn 0.154 0.308 0.415
Sn 0.826 0.652 0.580
Sn 0.656 0.311 0.662
Sn 0.327 0.654 0.826
Sn 0.157 0.313 0.912
Sn 0.852 0.706 0.251
Ac has 13 to 16 neighbours at 3.26–4.56 Å (uncounted ones from 4.00); V has 8 to 14 neighbours at 2.24–3.48 Å (uncounted ones from 3.03); Sn has 9 to 12 neighbours at 2.64–3.65 Å.
Volume 18.11 Å³/atom. Energy +37.3 meV/atom.

S20, with 24 atoms in the cell that was calculated:
Pm; a 4.293, b 5.948, c 17.441, α 90.0, β 92.7, γ 90.0
Ac 1b 0.358 0.500 0.075
Ac 1a 0.636 0.000 0.926
V 2c 0.000 0.250 0.500
V 2c 0.955 0.218 0.256
V 2c 0.045 0.282 0.744
V 1b 0.500 0.500 0.498
V 1a 0.500 0.000 0.502
V 2c 0.523 0.260 0.617
V 2c 0.477 0.761 0.383
V 1a 0.976 0.000 0.378
V 1b 0.977 0.500 0.377
V 1a 0.024 0.000 0.623
V 1b 0.024 0.500 0.622
V 1b 0.551 0.500 0.753
V 1a 0.450 0.000 0.247
Sn 1b 0.082 0.500 0.887
Sn 1a 0.921 0.000 0.112
Sn 1a 0.544 0.000 0.745
Sn 1b 0.456 0.500 0.255
Ac has 8 neighbours at 3.15–4.29 Å (uncounted ones from 3.85, among them V); V has 6 to 14 neighbours at 2.50–3.05 Å (uncounted ones from 2.98); Sn has 9 or 11 neighbours at 2.71–3.87 Å.
Volume 18.54 Å³/atom. Energy +37.5 meV/atom.

S21, with 24 atoms in the cell that was calculated:
Pm; a 4.278, b 5.991, c 17.205, α 90.0, β 90.8, γ 90.0
Ac 1a 0.384 0.000 0.071
Ac 1b 0.618 0.500 0.929
V 2c 0.000 0.750 0.500
V 2c 0.989 0.717 0.253
V 2c 0.010 0.783 0.747
V 1a 0.500 0.000 0.498
V 1b 0.500 0.500 0.502
V 2c 0.507 0.761 0.618
V 2c 0.493 0.261 0.381
V 1b 0.993 0.500 0.377
V 1a 0.994 0.000 0.376
V 1b 0.007 0.500 0.624
V 1a 0.007 0.000 0.623
V 1a 0.517 0.000 0.756
V 1b 0.484 0.500 0.244
Sn 1a 0.024 0.000 0.892
Sn 1b 0.976 0.500 0.108
Sn 1b 0.509 0.500 0.747
Sn 1a 0.491 0.000 0.253
Ac has 8 neighbours at 3.15–4.28 Å (uncounted ones from 3.95, among them V); V has 6 to 14 neighbours at 2.49–3.04 Å (uncounted ones from 2.99); Sn has 9 or 11 neighbours at 2.71–3.97 Å.
Volume 18.37 Å³/atom. Energy +38.6 meV/atom.

S22, with 48 atoms in the cell that was calculated:
Cm; a 27.411, b 4.355, c 15.080, α 90.0, β 105.8, γ 90.0
Ac 2a 0.499 0.000 0.717
Ac 2a 0.000 0.000 0.466
Ac 2a 0.494 0.000 0.214
Ac 2a 0.498 0.500 0.979
V 2a 0.217 0.000 0.745
V 2a 0.282 0.500 0.694
V 2a 0.247 0.500 0.836
V 2a 0.128 0.000 0.702
V 2a 0.188 0.500 0.648
V 2a 0.348 0.000 0.644
V 2a 0.150 0.500 0.795
V 2a 0.313 0.000 0.780
V 2a 0.367 0.000 0.488
V 2a 0.218 0.500 0.495
V 2a 0.281 0.000 0.443
V 2a 0.249 0.000 0.595
V 2a 0.131 0.500 0.451
V 2a 0.189 0.000 0.397
V 2a 0.348 0.500 0.392
V 2a 0.151 0.000 0.546
V 2a 0.311 0.500 0.543
V 2a 0.377 0.500 0.235
V 2a 0.220 0.000 0.245
V 2a 0.285 0.500 0.194
V 2a 0.251 0.500 0.343
V 2a 0.408 0.500 0.095
V 2a 0.133 0.000 0.201
V 2a 0.190 0.500 0.143
V 2a 0.352 0.000 0.147
V 2a 0.154 0.500 0.295
V 2a 0.311 0.000 0.293
V 2a 0.390 0.000 0.010
V 2a 0.221 0.500 0.994
V 2a 0.250 0.000 0.098
V 2a 0.131 0.500 0.952
V 2a 0.184 0.000 0.896
V 2a 0.352 0.500 0.898
V 2a 0.153 0.000 0.044
V 2a 0.321 0.500 0.053
V 2a 0.370 0.500 0.740
Sn 2a 0.414 0.500 0.592
Sn 2a 0.084 0.500 0.594
Sn 2a 0.415 0.000 0.348
Sn 2a 0.085 0.000 0.342
Sn 2a 0.087 0.500 0.098
Sn 2a 0.287 0.000 0.943
Sn 2a 0.416 0.000 0.845
Sn 2a 0.081 0.000 0.847
Ac has 14 to 16 neighbours at 3.34–4.52 Å (uncounted ones from 4.10); V has 7 to 14 neighbours at 2.27–3.58 Å (uncounted ones from 3.01); Sn has 10 or 14 neighbours at 2.71–3.47 Å.
Volume 18.04 Å³/atom. Energy +39.5 meV/atom.

S23, with 48 atoms in the cell that was calculated:
P1; a 7.570, b 8.774, c 13.072, α 90.0, β 90.0, γ 90.0
Ac 0.491 0.259 0.503
Ac 0.024 0.500 0.509
Ac 0.491 0.741 0.503
Ac 0.986 0.000 0.511
V 0.638 0.500 0.750
V 0.163 0.251 0.120
V 0.660 0.500 0.933
V 0.332 0.500 0.694
V 0.829 0.252 0.059
V 0.328 0.500 0.868
V 0.500 0.244 0.190
V 0.997 0.000 0.993
V 0.495 0.250 0.802
V 0.996 0.000 0.187
V 0.171 0.735 0.750
V 0.656 0.500 0.122
V 0.997 0.500 0.997
V 0.163 0.748 0.932
V 0.830 0.750 0.877
V 0.494 0.747 0.999
V 0.494 0.253 0.999
V 0.989 0.500 0.801
V 0.328 0.500 0.056
V 0.672 0.000 0.760
V 0.163 0.749 0.120
V 0.662 0.000 0.932
V 0.988 0.500 0.187
V 0.327 0.000 0.876
V 0.827 0.751 0.232
V 0.827 0.249 0.232
V 0.495 0.750 0.802
V 0.171 0.264 0.750
V 0.665 0.000 0.117
V 0.163 0.252 0.932
V 0.328 0.000 0.059
V 0.830 0.250 0.877
V 0.335 0.000 0.232
V 0.829 0.748 0.059
V 0.003 0.000 0.801
V 0.500 0.757 0.190
Sn 0.146 0.223 0.333
Sn 0.330 0.500 0.269
Sn 0.827 0.745 0.670
Sn 0.146 0.777 0.333
Sn 0.334 0.000 0.669
Sn 0.703 0.500 0.336
Sn 0.664 0.000 0.329
Sn 0.826 0.255 0.670
Ac has 14 to 17 neighbours at 3.28–4.55 Å (uncounted ones from 3.90); V has 8 to 14 neighbours at 2.25–3.49 Å (uncounted ones from 2.95); Sn has 8 to 13 neighbours at 2.71–3.91 Å (uncounted ones from 3.27).
Volume 18.09 Å³/atom. Energy +39.6 meV/atom.

S24, with 48 atoms in the cell that was calculated:
P1; a 4.381, b 4.384, c 52.539, α 89.6, β 87.7, γ 60.1
Ac 0.103 0.519 0.374
Ac 0.584 0.800 0.124
Ac 0.065 0.082 0.873
Ac 0.287 0.909 0.625
V 0.360 0.882 0.500
V 0.168 0.496 0.264
V 0.511 0.826 0.249
V 0.390 0.871 0.451
V 0.712 0.208 0.470
V 0.482 0.836 0.298
V 0.062 0.535 0.442
V 0.826 0.165 0.279
V 0.144 0.504 0.307
V 0.853 0.156 0.233
V 0.314 0.445 0.015
V 0.657 0.775 0.999
V 0.878 0.147 0.189
V 0.195 0.486 0.218
V 0.629 0.784 0.048
V 0.539 0.816 0.200
V 0.973 0.114 0.030
V 0.289 0.453 0.058
V 0.999 0.105 0.984
V 0.790 0.728 0.771
V 0.176 0.993 0.750
V 0.024 0.096 0.941
V 0.342 0.435 0.969
V 0.109 0.065 0.798
V 0.686 0.765 0.950
V 0.455 0.390 0.777
V 0.766 0.738 0.813
V 0.566 0.259 0.721
V 0.684 0.219 0.516
V 0.036 0.545 0.485
V 0.894 0.598 0.729
V 0.242 0.928 0.701
V 0.658 0.228 0.560
V 0.918 0.590 0.688
V 0.009 0.556 0.531
V 0.332 0.893 0.549
Sn 0.796 0.176 0.331
Sn 0.743 0.196 0.418
Sn 0.942 0.125 0.081
Sn 0.225 0.476 0.166
Sn 0.422 0.408 0.831
Sn 0.372 0.425 0.917
Sn 0.979 0.567 0.583
Sn 0.596 0.252 0.668
Ac has 14 or 17 neighbours at 3.35–4.39 Å (uncounted ones from 4.27); V has 7 to 14 neighbours at 2.19–3.61 Å (uncounted ones from 3.04); Sn has 10 neighbours at 2.70–3.44 Å.
Volume 18.20 Å³/atom. Energy +39.7 meV/atom.

S25, with 48 atoms in the cell that was calculated:
P1; a 4.383, b 4.386, c 52.430, α 90.4, β 90.1, γ 119.9
Ac 0.305 0.745 0.627
Ac 0.321 0.773 0.875
Ac 0.009 0.140 0.127
Ac 0.952 0.051 0.374
V 0.297 0.733 0.516
V 0.644 0.423 0.735
V 0.311 0.758 0.751
V 0.300 0.738 0.558
V 0.964 0.069 0.531
V 0.308 0.753 0.702
V 0.632 0.404 0.550
V 0.976 0.088 0.721
V 0.642 0.418 0.691
V 0.979 0.093 0.766
V 0.662 0.453 0.985
V 0.330 0.789 0.000
V 0.982 0.098 0.810
V 0.646 0.428 0.781
V 0.327 0.783 0.952
V 0.314 0.763 0.799
V 0.995 0.118 0.970
V 0.659 0.448 0.941
V 0.998 0.124 0.016
V 0.351 0.819 0.229
V 0.980 0.092 0.250
V 0.002 0.129 0.058
V 0.666 0.459 0.031
V 0.014 0.147 0.201
V 0.334 0.795 0.049
V 0.682 0.480 0.223
V 0.348 0.815 0.187
V 0.609 0.369 0.278
V 0.961 0.063 0.485
V 0.629 0.398 0.501
V 0.275 0.705 0.270
V 0.947 0.045 0.299
V 0.625 0.393 0.452
V 0.280 0.711 0.312
V 0.293 0.728 0.470
V 0.958 0.058 0.443
Sn 0.974 0.082 0.669
Sn 0.968 0.074 0.583
Sn 0.991 0.112 0.918
Sn 0.651 0.434 0.833
Sn 0.680 0.479 0.169
Sn 0.671 0.466 0.083
Sn 0.289 0.722 0.418
Sn 0.615 0.379 0.332
Ac has 14 or 17 neighbours at 3.35–4.39 Å (uncounted ones from 4.22); V has 7 to 14 neighbours at 2.19–3.61 Å (uncounted ones from 3.04); Sn has 10 neighbours at 2.70–3.44 Å.
Volume 18.20 Å³/atom. Energy +40.0 meV/atom.

S26, with 48 atoms in the cell that was calculated:
P1; a 7.580, b 8.734, c 13.815, α 71.6, β 89.9, γ 90.0
Ac 0.997 0.561 0.399
Ac 0.504 0.301 0.399
Ac 0.997 0.039 0.399
Ac 0.523 0.799 0.401
V 0.340 0.769 0.958
V 0.672 0.836 0.828
V 0.340 0.273 0.958
V 0.337 0.680 0.132
V 0.675 0.738 0.018
V 0.509 0.044 0.911
V 0.508 0.953 0.095
V 0.335 0.854 0.775
V 0.177 0.174 0.651
V 0.838 0.521 0.958
V 0.683 0.906 0.641
V 0.005 0.801 0.896
V 0.838 0.432 0.135
V 0.171 0.490 0.020
V 0.005 0.903 0.698
V 0.005 0.703 0.092
V 0.835 0.617 0.767
V 0.838 0.708 0.585
V 0.005 0.304 0.896
V 0.507 0.553 0.894
V 0.169 0.585 0.830
V 0.337 0.189 0.132
V 0.675 0.244 0.018
V 0.499 0.652 0.696
V 0.508 0.454 0.091
V 0.335 0.372 0.775
V 0.672 0.336 0.828
V 0.842 0.020 0.960
V 0.141 0.676 0.648
V 0.005 0.399 0.698
V 0.846 0.932 0.136
V 0.172 0.991 0.018
V 0.683 0.453 0.641
V 0.005 0.206 0.091
V 0.861 0.112 0.776
V 0.178 0.085 0.830
Sn 0.854 0.219 0.562
Sn 0.182 0.887 0.226
Sn 0.329 0.955 0.563
Sn 0.670 0.638 0.225
Sn 0.520 0.148 0.705
Sn 0.167 0.385 0.230
Sn 0.328 0.483 0.563
Sn 0.670 0.137 0.225
Ac has 16 or 17 neighbours at 3.30–4.56 Å (uncounted ones from 4.19); V has 7 to 14 neighbours at 2.28–3.43 Å (uncounted ones from 2.96); Sn has 9 or 10 neighbours at 2.70–3.46 Å (uncounted ones from 3.14, among them Sn).
Volume 18.08 Å³/atom. Energy +40.1 meV/atom.

S27, with 24 atoms in the cell that was calculated:
P1; a 4.320, b 6.118, c 16.574, α 90.0, β 86.2, γ 89.9
Ac 0.344 0.750 0.562
Ac 0.658 0.250 0.438
V 0.000 0.500 0.000
V 0.000 0.000 0.000
V 0.070 0.470 0.755
V 0.930 0.529 0.245
V 0.069 0.029 0.755
V 0.931 0.971 0.245
V 0.501 0.750 0.997
V 0.499 0.250 0.003
V 0.470 0.511 0.122
V 0.530 0.010 0.878
V 0.470 0.990 0.122
V 0.529 0.489 0.878
V 0.031 0.250 0.875
V 0.032 0.750 0.874
V 0.967 0.250 0.126
V 0.969 0.750 0.125
V 0.442 0.750 0.259
V 0.557 0.250 0.741
Sn 0.934 0.750 0.393
Sn 0.067 0.250 0.607
Sn 0.421 0.250 0.258
Sn 0.578 0.750 0.742
Ac has 11 neighbours at 3.21–4.32 Å (uncounted ones from 4.29); V has 6 to 14 neighbours at 2.40–3.06 Å (uncounted ones from 3.01); Sn has 8 or 11 neighbours at 2.74–3.67 Å.
Volume 18.21 Å³/atom. Energy +40.2 meV/atom.

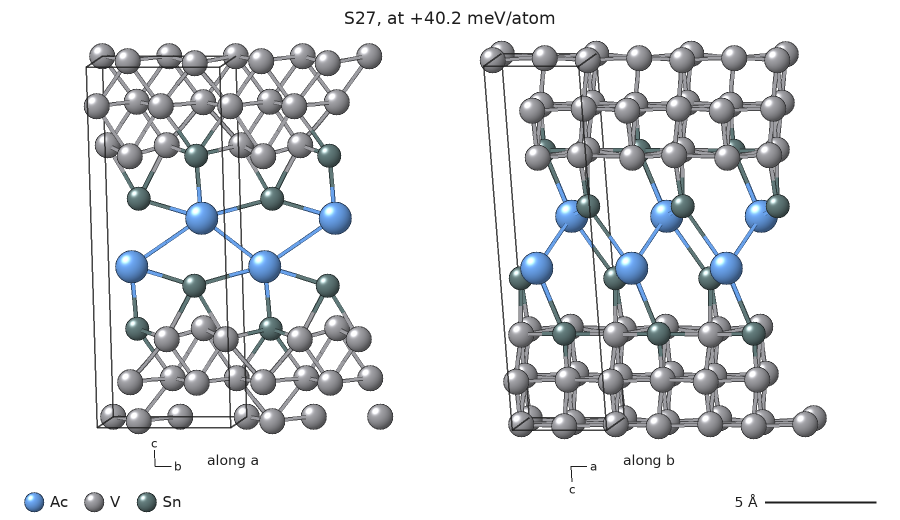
S27, at +40.2 meV/atom, seen along a (left) and along b (right), with its conventional cell outlined.

S28, with 48 atoms in the cell that was calculated:
P1; a 4.293, b 5.968, c 34.434, α 92.3, β 91.7, γ 90.0
Ac 0.123 0.002 0.784
Ac 0.104 0.489 0.709
Ac 0.547 0.118 0.290
Ac 0.181 0.602 0.213
V 0.675 0.804 0.998
V 0.175 0.054 0.996
V 0.646 0.307 0.873
V 0.082 0.415 0.620
V 0.645 0.742 0.874
V 0.086 0.997 0.636
V 0.675 0.304 0.998
V 0.554 0.670 0.507
V 0.569 0.939 0.567
V 0.161 0.302 0.939
V 0.568 0.430 0.564
V 0.161 0.778 0.939
V 0.660 0.039 0.935
V 0.660 0.539 0.936
V 0.069 0.175 0.566
V 0.069 0.690 0.568
V 0.584 0.205 0.630
V 0.144 0.524 0.869
V 0.054 0.418 0.504
V 0.054 0.919 0.506
V 0.022 0.419 0.382
V 0.707 0.865 0.121
V 0.022 0.854 0.383
V 0.205 0.083 0.125
V 0.554 0.168 0.505
V 0.176 0.554 0.999
V 0.690 0.068 0.059
V 0.540 0.414 0.446
V 0.190 0.828 0.057
V 0.540 0.893 0.447
V 0.039 0.153 0.443
V 0.039 0.652 0.444
V 0.691 0.568 0.060
V 0.189 0.306 0.057
V 0.707 0.299 0.121
V 0.525 0.636 0.378
Sn 0.603 0.015 0.703
Sn 0.627 0.508 0.801
Sn 0.586 0.692 0.635
Sn 0.146 0.025 0.875
Sn 0.717 0.098 0.193
Sn 0.012 0.622 0.310
Sn 0.208 0.582 0.122
Sn 0.522 0.136 0.382
Ac has 7 to 11 neighbours at 3.08–4.29 Å (uncounted ones from 3.58); V has 6 to 14 neighbours at 2.30–3.08 Å (uncounted ones from 2.98); Sn has 9 to 13 neighbours at 2.69–3.84 Å.
Volume 18.36 Å³/atom. Energy +40.4 meV/atom.

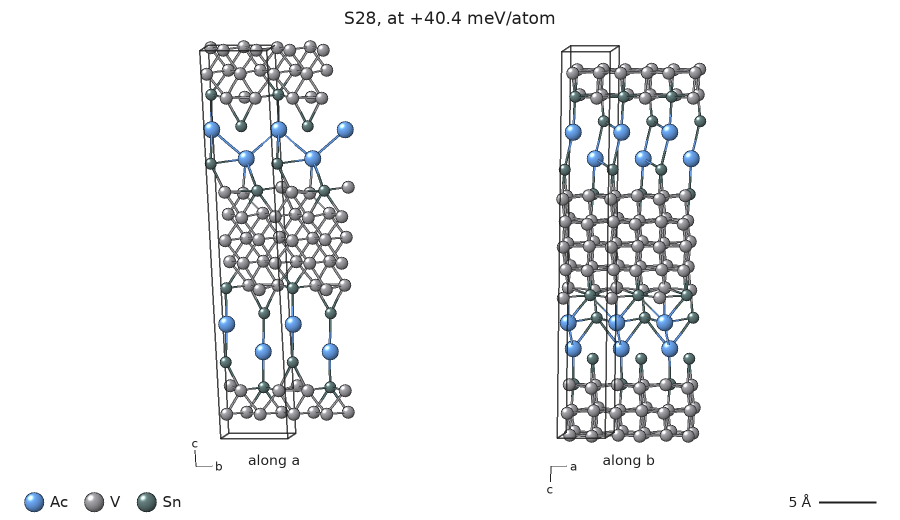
S28, at +40.4 meV/atom, seen along a (left) and along b (right), with its conventional cell outlined.

S29, with 48 atoms in the cell that was calculated:
P1; a 4.338, b 14.172, c 15.239, α 69.6, β 90.0, γ 90.0
Ac 0.998 0.487 0.124
Ac 0.500 0.502 0.660
Ac 0.999 0.511 0.891
Ac 0.000 0.505 0.411
V 0.000 0.055 0.568
V 0.500 0.930 0.693
V 0.000 0.993 0.755
V 0.000 0.221 0.516
V 0.500 0.117 0.632
V 0.000 0.801 0.817
V 0.001 0.189 0.690
V 0.000 0.876 0.627
V 0.500 0.756 0.751
V 0.500 0.064 0.314
V 0.000 0.936 0.439
V 0.500 0.995 0.503
V 0.500 0.237 0.257
V 0.000 0.116 0.380
V 0.500 0.806 0.565
V 0.500 0.186 0.441
V 0.500 0.880 0.372
V 0.000 0.766 0.492
V 0.000 0.066 0.062
V 0.500 0.943 0.186
V 0.000 0.004 0.250
V 0.000 0.236 0.007
V 0.500 0.127 0.127
V 0.000 0.811 0.313
V 0.000 0.196 0.189
V 0.000 0.882 0.124
V 0.500 0.770 0.245
V 0.500 0.057 0.817
V 0.000 0.937 0.940
V 0.500 0.002 0.001
V 0.500 0.226 0.758
V 0.000 0.121 0.878
V 0.500 0.808 0.066
V 0.500 0.197 0.936
V 0.500 0.872 0.877
V 0.000 0.766 0.997
Sn 0.000 0.674 0.683
Sn 0.500 0.324 0.558
Sn 0.500 0.674 0.440
Sn 0.001 0.318 0.326
Sn 0.000 0.679 0.194
Sn 0.500 0.335 0.059
Sn 0.500 0.664 0.952
Sn 0.000 0.325 0.806
Ac has 5 to 14 neighbours at 3.17–4.47 Å (uncounted ones from 3.61); V has 7 to 14 neighbours at 2.21–3.68 Å (uncounted ones from 3.00); Sn has 8 to 11 neighbours at 2.68–3.65 Å (uncounted ones from 3.14).
Volume 18.30 Å³/atom. Energy +40.7 meV/atom.

S30, with 48 atoms in the cell that was calculated:
P2/m; a 14.158, b 4.338, c 15.258, α 90.0, β 110.4, γ 90.0
Ac 2n 0.489 0.500 0.385
Ac 2m 0.504 0.000 0.847
V 2n 0.058 0.500 0.935
V 2m 0.931 0.000 0.810
V 2n 0.991 0.500 0.746
V 2n 0.227 0.500 0.988
V 2m 0.115 0.000 0.869
V 2n 0.801 0.500 0.685
V 2n 0.185 0.500 0.811
V 2n 0.878 0.500 0.876
V 2m 0.757 0.000 0.754
V 1a 0.000 0.000 0.000
V 2m 0.810 0.000 0.939
V 2n 0.066 0.500 0.440
V 2m 0.945 0.000 0.316
V 2n 0.237 0.500 0.497
V 2m 0.129 0.000 0.376
V 2n 0.880 0.500 0.378
V 2m 0.777 0.000 0.258
V 1c 0.000 0.000 0.500
V 2m 0.804 0.000 0.434
Sn 2n 0.675 0.500 0.822
Sn 2m 0.321 0.000 0.936
Sn 2n 0.675 0.500 0.301
Sn 2m 0.336 0.000 0.446
Ac has 8 or 13 neighbours at 3.20–4.71 Å (uncounted ones from 3.61); V has 8 to 14 neighbours at 2.24–3.67 Å (uncounted ones from 3.02); Sn has 9 to 11 neighbours at 2.70–3.61 Å (uncounted ones from 3.18).
Volume 18.30 Å³/atom. Energy +41.0 meV/atom.

S31, with 48 atoms in the cell that was calculated:
P1; a 7.564, b 8.751, c 13.112, α 90.1, β 90.0, γ 90.1
Ac 0.979 0.985 0.481
Ac 0.509 0.749 0.498
Ac 0.003 0.507 0.493
Ac 0.496 0.251 0.504
V 0.140 0.750 0.252
V 0.164 0.751 0.878
V 0.166 0.748 0.068
V 0.829 0.746 0.306
V 0.832 0.750 0.940
V 0.832 0.751 0.130
V 0.504 0.757 0.809
V 0.998 0.999 0.004
V 0.999 0.000 0.196
V 0.998 0.998 0.812
V 0.675 0.518 0.248
V 0.660 0.503 0.879
V 0.001 0.502 0.001
V 0.662 0.502 0.067
V 0.332 0.501 0.128
V 0.497 0.253 0.005
V 0.495 0.748 0.003
V 0.491 0.751 0.200
V 0.331 0.502 0.942
V 0.171 0.250 0.240
V 0.166 0.250 0.878
V 0.166 0.252 0.065
V 0.986 0.503 0.813
V 0.830 0.251 0.123
V 0.828 0.251 0.769
V 0.831 0.750 0.763
V 0.999 0.501 0.197
V 0.675 0.985 0.248
V 0.667 0.999 0.883
V 0.664 0.000 0.070
V 0.331 0.000 0.941
V 0.331 0.001 0.124
V 0.339 0.003 0.767
V 0.831 0.251 0.941
V 0.503 0.252 0.200
V 0.503 0.244 0.810
Sn 0.155 0.779 0.665
Sn 0.325 0.497 0.732
Sn 0.336 0.501 0.333
Sn 0.138 0.218 0.662
Sn 0.830 0.255 0.329
Sn 0.694 0.499 0.667
Sn 0.671 0.001 0.673
Sn 0.335 0.000 0.331
Ac has 15 or 16 neighbours at 3.27–4.57 Å (uncounted ones from 3.96); V has 8 to 14 neighbours at 2.26–3.49 Å (uncounted ones from 2.93); Sn has 8 to 12 neighbours at 2.69–3.96 Å (uncounted ones from 3.25).
Volume 18.08 Å³/atom. Energy +41.3 meV/atom.

The lowest state's formation energy from the elements is -0.103 eV per atom. It lies at +56.6 meV/atom against the lowest mixture of the competing phases that were tried. At 0 K in this potential, AcV9Sn2 is unstable against decomposition into V7Sn, Ac3Sn5 and V. In this potential, at 100 K AcV9Sn2 is unstable, and would split into Ac3Sn5, V and V7Sn; at 200 and 300 K it is unstable, and would split into Ac3Sn5, V and V3Sn; at 450, 600, 750 and 900 K it is unstable, and would split into Ac3Sn5, AcSn3 and V.
